# The orderings of Sr2SnB12O21 on framework F3

The nominal charges in Sr2SnB12O21 are Sr +2, Sn +2, B +3 and O -2. This lists ways in which its elements can be arranged on one framework, each relaxed, atoms and cell together. These energies come from a learned interatomic potential, not from DFT, and are for static structures at zero pressure.

Framework F3 was taken from state S3. In its cell of 36 atoms, Sr and Sn share sites, which gives 3 arrangements. With the shared sites taken as alike it has space group P1, and 1 symmetry operations map the cell on itself. Symmetry leaves 3 distinct ones, and all were relaxed.

The mean cell, in Å and degrees: a 6.536, b 6.525, c 9.434, α 92.1, β 90.9, γ 119.3
Its other atoms, in fractional coordinates:
B 0.878 0.969 0.207
B 0.045 0.347 0.887
B 0.005 0.989 0.787
B 0.051 0.704 0.170
B 0.877 0.712 0.492
B 0.336 0.959 0.478
B 0.472 0.406 0.532
B 0.827 0.554 0.827
B 0.484 0.894 0.204
B 0.551 0.804 0.469
B 0.813 0.268 0.132
B 0.389 0.327 0.799
O 0.418 0.553 0.438
O 0.387 0.433 0.669
O 0.488 0.928 0.360
O 0.034 0.554 0.838
O 0.619 0.357 0.840
O 0.557 0.108 0.133
O 0.294 0.415 0.911
O 0.937 0.198 0.244
O 0.843 0.502 0.165
O 0.936 0.154 0.768
O 0.478 0.912 0.584
O 0.804 0.876 0.477
O 0.651 0.806 0.176
O 0.256 0.703 0.154
O 0.904 0.236 0.003
O 0.330 0.169 0.472
O 0.725 0.488 0.530
O 0.828 0.764 0.805
O 0.059 0.920 0.190
O 0.098 0.753 0.469
O 0.236 0.059 0.791
The shared sites:
1 0.386 0.375 0.171
2 0.011 0.322 0.522
3 0.494 0.894 0.839

Each line gives the elements on the shared sites in that order, the space group before relaxing if it isn't P1, the number of arrangements that symmetry makes the same as this one, the relaxed volume in Å³/atom, and the energy in meV per atom above the lowest state of Sr2SnB12O21 that the search found. 

Sn Sr Sr, ×1, 9.68, +34.8
Sr Sn Sr, ×1, 9.74, +33.3
Sr Sr Sn, ×1, 9.78, +27.1

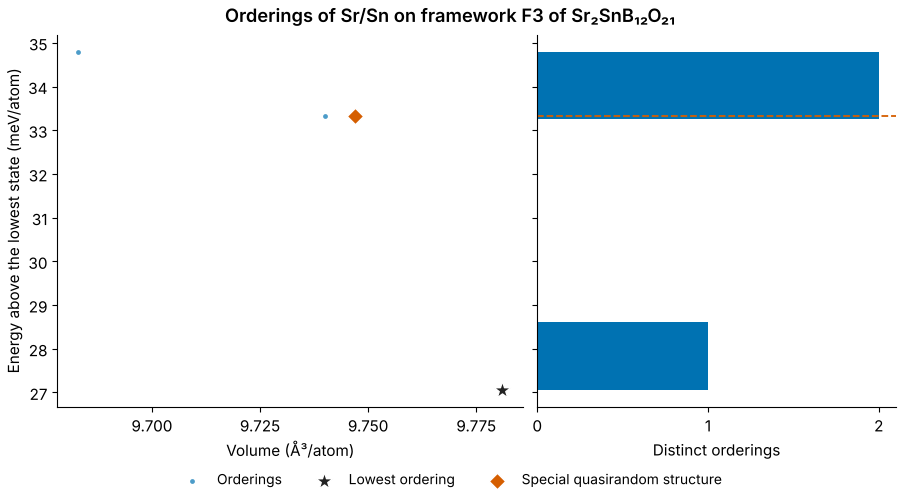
The 3 distinct orderings of Sr/Sn in the 36-atom cell of framework F3 lie from +27.1 to +34.8 meV/atom once relaxed. The special quasirandom structure lies at +33.3. The mean over all arrangements is +31.7.
